# Piezoelectricity, polarisation and second harmonics: Na13Li5Cu4Ag2Cl24, polymorph F3

The nominal charges in Na13Li5Cu4Ag2Cl24 are Na +1, Li +1, Cu +1, Ag +1 and Cl -1.

The state of this polymorph that was run is F3-3.

## Strained cells

The point group 1 has no inversion centre, so a strain can polarise the crystal. The relaxed cell was strained in each of the six ways, in both senses, with the atoms held at their fractional places. Each cell gave its polarisation as a Berry phase, its stress and its forces, in r²SCAN+rVV10 in our DFT code, on a mesh of 3×3×3 k-points. Shears are engineering strains, and a positive stress is a tension. The phases are along the cell's three vectors, in cycles, and only their changes mean anything. For each cell our DFT code printed the axis, the mesh, and the electronic, ionic and total phases, and returned the stress in GPa, as xx, yy, zz, yz, xz and xy, and the forces in eV/Å:

```
strain xx +1%
b1 3×3×3 -0.02570037 216.01226408 215.98656371
b2 3×3×3 0.49686158 197.48707023 197.98393180
b3 3×3×3 0.35239059 197.57953908 197.93192967
stress 0.5588 0.2589 0.2734 -0.0028 0.0036 0.0044
Li1 0.00082 0.00017 -0.00511
Li2 0.00122 0.00433 -0.00268
Li3 -0.00111 -0.00532 -0.00094
Li4 0.00271 -0.00300 -0.00807
Li5 -0.00357 -0.00398 0.00076
Na1 0.00195 -0.00050 0.00181
Na2 -0.00976 -0.00428 -0.00139
Na3 -0.00072 0.00107 0.00281
Na4 0.01150 0.00055 -0.00354
Na5 -0.00194 0.00269 0.00074
Na6 -0.00069 0.00118 -0.00072
Na7 0.00287 -0.00032 0.00279
Na8 0.00508 0.00048 -0.00334
Na9 0.00207 0.00030 0.00235
Na10 0.00060 0.00331 -0.00236
Na11 -0.00508 -0.00315 0.00074
Na12 -0.00237 0.00214 -0.00154
Na13 0.00216 0.00030 0.00167
Cl1 -0.03445 -0.01788 -0.02326
Cl2 -0.00227 -0.00687 0.00189
Cl3 -0.01369 0.01495 -0.00158
Cl4 0.02300 0.01984 -0.03198
Cl5 -0.00810 0.00506 -0.01009
Cl6 0.01367 0.02693 -0.00459
Cl7 0.02034 -0.01974 -0.00796
Cl8 -0.00081 0.00315 -0.00137
Cl9 -0.00158 -0.00261 0.00370
Cl10 -0.00238 0.00806 -0.01363
Cl11 -0.01911 0.03248 -0.00486
Cl12 -0.00290 0.00810 0.00424
Cl13 0.00650 -0.00443 0.02443
Cl14 0.00145 0.00210 0.00166
Cl15 0.02515 0.00053 0.03792
Cl16 0.00025 0.00157 0.00231
Cl17 0.00538 -0.00441 0.00707
Cl18 -0.00222 -0.00821 -0.00005
Cl19 -0.03194 0.00235 -0.02362
Cl20 -0.03494 -0.03582 0.02797
Cl21 0.02889 -0.02347 -0.01534
Cl22 -0.00402 -0.00888 0.02281
Cl23 0.01619 0.00158 0.01736
Cl24 0.00634 0.00084 0.01224
Cu1 0.00760 0.00405 -0.00604
Cu2 0.00434 0.00068 0.00643
Cu3 0.00057 0.00296 -0.00210
Cu4 0.00198 0.00251 0.00449
Ag1 -0.00741 -0.00666 -0.01144
Ag2 -0.00156 0.00527 -0.00062

strain xx -1%
b1 3×3×3 -0.02628681 216.01226408 215.98597728
b2 3×3×3 0.49650824 197.48707023 197.98357847
b3 3×3×3 0.35126540 197.57953908 197.93080447
stress -0.5870 -0.2853 -0.3016 0.0041 -0.0028 -0.0053
Li1 -0.00155 -0.00035 0.00687
Li2 -0.00206 -0.00407 0.00169
Li3 0.00141 0.00588 0.00044
Li4 -0.00312 0.00546 0.00706
Li5 0.00265 0.00671 -0.00116
Na1 -0.00240 -0.00009 -0.00172
Na2 0.01097 0.00243 0.00076
Na3 0.00052 0.00001 -0.00255
Na4 -0.01136 -0.00023 0.00281
Na5 0.00192 -0.00290 -0.00166
Na6 0.00153 -0.00169 0.00108
Na7 -0.00177 0.00316 -0.00440
Na8 -0.00599 0.00045 0.00232
Na9 -0.00119 0.00057 -0.00065
Na10 0.00000 -0.00379 0.00219
Na11 0.00571 0.00310 -0.00088
Na12 0.00170 -0.00131 0.00069
Na13 -0.00277 -0.00021 -0.00126
Cl1 0.03376 0.01997 0.02565
Cl2 0.00228 0.00693 -0.00103
Cl3 0.01285 -0.01560 0.00151
Cl4 -0.02441 -0.02186 0.03598
Cl5 0.00472 -0.00464 0.01113
Cl6 -0.01472 -0.02913 0.00584
Cl7 -0.02344 0.01935 0.00815
Cl8 -0.00001 -0.00331 0.00191
Cl9 0.00558 -0.00073 -0.00163
Cl10 0.00243 -0.00738 0.01395
Cl11 0.01890 -0.03564 0.00417
Cl12 0.00268 -0.00732 -0.00462
Cl13 -0.00864 0.00314 -0.02555
Cl14 -0.00090 -0.00262 -0.00353
Cl15 -0.02587 -0.00333 -0.04334
Cl16 -0.00028 -0.00302 -0.00315
Cl17 -0.00360 0.00556 -0.00598
Cl18 0.00040 0.00717 0.00174
Cl19 0.03523 -0.00254 0.02747
Cl20 0.03690 0.03993 -0.03082
Cl21 -0.03052 0.02662 0.01721
Cl22 0.00313 0.01041 -0.02153
Cl23 -0.01515 -0.00234 -0.01741
Cl24 -0.00455 -0.00038 -0.01229
Cu1 -0.00707 -0.00437 0.00623
Cu2 -0.00491 -0.00103 -0.01164
Cu3 -0.00233 -0.00490 -0.00053
Cu4 0.00189 -0.00431 -0.00146
Ag1 0.00951 0.00797 0.01316
Ag2 0.00196 -0.00574 -0.00127

strain yy +1%
b1 3×3×3 -0.02630548 216.01226408 215.98595860
b2 3×3×3 0.49700234 197.48707023 197.98407257
b3 3×3×3 0.35153453 197.57953908 197.93107360
stress 0.2586 0.5701 0.2239 0.0001 -0.0224 -0.0381
Li1 0.00721 -0.00109 -0.00553
Li2 -0.00303 0.00387 0.00112
Li3 -0.00076 -0.00436 0.00125
Li4 0.00043 -0.00112 -0.00066
Li5 0.00644 -0.01483 0.00028
Na1 -0.00413 0.00126 0.00204
Na2 -0.00170 -0.00619 -0.00142
Na3 -0.00297 0.00439 0.00385
Na4 -0.00150 0.00018 -0.00120
Na5 -0.00322 0.00075 0.00307
Na6 0.00224 0.00465 -0.00225
Na7 0.00627 0.01249 -0.00484
Na8 0.00287 0.00526 -0.00208
Na9 0.00041 0.00350 0.00356
Na10 -0.00203 0.00442 0.00184
Na11 0.00317 -0.00780 0.00185
Na12 -0.00404 -0.00263 -0.00597
Na13 0.00229 -0.00388 0.00079
Cl1 -0.02882 -0.01691 -0.01877
Cl2 -0.01117 0.00224 0.00906
Cl3 -0.01102 0.00298 -0.00048
Cl4 0.02553 0.02212 -0.02677
Cl5 -0.00398 0.00455 0.01089
Cl6 0.01569 0.03617 -0.00995
Cl7 0.01085 -0.02524 0.00287
Cl8 -0.00068 -0.00067 0.00194
Cl9 0.00185 -0.00140 -0.00466
Cl10 -0.00389 -0.01091 -0.01386
Cl11 -0.03929 0.06070 -0.00418
Cl12 -0.01338 -0.01721 0.01395
Cl13 -0.00683 0.01503 0.01384
Cl14 -0.00436 -0.00257 0.00298
Cl15 0.00091 0.00105 0.00325
Cl16 -0.00198 0.00217 -0.00081
Cl17 0.00578 0.00554 0.00651
Cl18 0.00216 0.00034 -0.00292
Cl19 -0.00998 -0.00506 -0.00599
Cl20 -0.02703 -0.03223 0.02278
Cl21 0.03419 -0.03456 -0.02702
Cl22 0.00059 0.00755 0.00079
Cl23 0.00755 0.00477 0.01052
Cl24 0.01793 -0.00255 0.01120
Cu1 0.00749 0.00025 -0.00568
Cu2 -0.01853 0.00135 0.00771
Cu3 0.00984 -0.00608 -0.00569
Cu4 0.01651 0.00710 0.02023
Ag1 0.01311 -0.01305 -0.00679
Ag2 0.00303 -0.00433 -0.00068

strain yy -1%
b1 3×3×3 -0.02569206 216.01226408 215.98657202
b2 3×3×3 0.49642303 197.48707023 197.98349325
b3 3×3×3 0.35211301 197.57953908 197.93165209
stress -0.2857 -0.6152 -0.2442 0.0026 0.0300 0.0506
Li1 -0.00876 0.00177 0.00671
Li2 0.00219 -0.00374 -0.00219
Li3 0.00075 0.00486 -0.00208
Li4 -0.00016 0.00213 -0.00083
Li5 -0.00751 0.01746 -0.00046
Na1 0.00441 -0.00194 -0.00223
Na2 0.00195 0.00558 0.00076
Na3 0.00333 -0.00400 -0.00374
Na4 0.00264 -0.00077 -0.00002
Na5 0.00332 -0.00018 -0.00369
Na6 -0.00175 -0.00582 0.00297
Na7 -0.00502 -0.01126 0.00393
Na8 -0.00278 -0.00533 0.00105
Na9 0.00089 -0.00288 -0.00245
Na10 0.00260 -0.00512 -0.00223
Na11 -0.00401 0.00862 -0.00202
Na12 0.00317 0.00414 0.00597
Na13 -0.00259 0.00454 -0.00072
Cl1 0.02906 0.01682 0.01983
Cl2 0.01197 -0.00238 -0.00883
Cl3 0.00989 -0.00318 -0.00026
Cl4 -0.02861 -0.02246 0.03072
Cl5 0.00108 -0.00298 -0.01124
Cl6 -0.01937 -0.03899 0.01231
Cl7 -0.01167 0.02362 -0.00351
Cl8 0.00004 0.00068 -0.00168
Cl9 0.00101 -0.00067 0.00785
Cl10 0.00384 0.01223 0.01358
Cl11 0.04402 -0.06799 0.00363
Cl12 0.01444 0.01917 -0.01532
Cl13 0.00755 -0.01762 -0.01383
Cl14 0.00514 0.00210 -0.00517
Cl15 -0.00152 -0.00345 -0.00658
Cl16 0.00198 -0.00384 0.00000
Cl17 -0.00412 -0.00431 -0.00478
Cl18 -0.00430 -0.00201 0.00505
Cl19 0.00941 0.00580 0.00799
Cl20 0.03004 0.03420 -0.02510
Cl21 -0.03946 0.03832 0.03116
Cl22 -0.00040 -0.00863 0.00123
Cl23 -0.00542 -0.00617 -0.00957
Cl24 -0.01682 0.00340 -0.01053
Cu1 -0.00718 0.00054 0.00616
Cu2 0.02191 -0.00042 -0.01279
Cu3 -0.01399 0.00649 0.00116
Cu4 -0.01394 -0.00814 -0.01723
Ag1 -0.01337 0.01574 0.00809
Ag2 -0.00389 0.00608 -0.00108

strain zz +1%
b1 3×3×3 -0.02579707 216.01226408 215.98646701
b2 3×3×3 0.49660945 197.48707023 197.98367968
b3 3×3×3 0.35204941 197.57953908 197.93158849
stress 0.2734 0.2247 0.5660 -0.0032 0.0219 0.0475
Li1 -0.00675 -0.00180 -0.01740
Li2 0.00245 0.00014 -0.00068
Li3 -0.00216 -0.00098 -0.00490
Li4 -0.00290 -0.00187 -0.01513
Li5 -0.01019 -0.00596 0.00133
Na1 0.00214 -0.00187 0.00290
Na2 0.00046 -0.00206 -0.00197
Na3 -0.00114 0.00158 0.00143
Na4 0.00292 -0.00086 -0.00418
Na5 -0.00390 0.00006 -0.00189
Na6 -0.00112 0.00248 -0.00441
Na7 0.00187 0.00529 0.00023
Na8 -0.00346 -0.00117 -0.00416
Na9 0.00140 0.00169 0.00452
Na10 -0.00110 -0.00173 0.01199
Na11 -0.00192 -0.00062 0.00662
Na12 0.00542 -0.00089 -0.00378
Na13 -0.00194 -0.00338 0.00423
Cl1 -0.03514 -0.01157 -0.03041
Cl2 -0.00799 -0.01099 0.00663
Cl3 -0.00702 0.00775 0.00450
Cl4 0.02755 0.02654 -0.06097
Cl5 -0.00155 0.00424 0.00218
Cl6 0.00449 0.00596 0.00649
Cl7 0.00009 -0.02341 -0.01909
Cl8 -0.00173 -0.00013 -0.00156
Cl9 0.00765 0.00073 0.02213
Cl10 0.00291 0.00879 -0.02020
Cl11 0.00154 0.00331 0.00086
Cl12 -0.00300 0.01867 -0.02104
Cl13 0.00984 -0.00857 0.01704
Cl14 0.00508 0.00316 -0.00201
Cl15 0.04487 0.00495 0.06347
Cl16 0.00159 -0.00044 0.00482
Cl17 0.00305 0.00968 0.00325
Cl18 -0.00308 -0.00063 0.00296
Cl19 -0.02252 0.01334 -0.02519
Cl20 -0.03161 -0.02730 0.02851
Cl21 0.01721 -0.01615 -0.01249
Cl22 -0.00137 -0.01525 0.04760
Cl23 0.01352 0.00239 0.00615
Cl24 0.00424 0.00506 0.00332
Cu1 -0.00920 -0.01096 0.01247
Cu2 0.01936 0.00998 0.00111
Cu3 -0.01117 0.01224 -0.00355
Cu4 -0.01174 -0.00538 -0.01374
Ag1 0.00097 0.00004 0.00367
Ag2 0.00312 0.00590 -0.00168

strain zz -1%
b1 3×3×3 -0.02617668 216.01226408 215.98608741
b2 3×3×3 0.49676917 197.48707023 197.98383939
b3 3×3×3 0.35164669 197.57953908 197.93118576
stress -0.3016 -0.2433 -0.6118 0.0062 -0.0285 -0.0586
Li1 0.00599 0.00179 0.01900
Li2 -0.00367 0.00003 -0.00059
Li3 0.00283 0.00135 0.00444
Li4 0.00394 0.00429 0.01478
Li5 0.01039 0.00852 -0.00082
Na1 -0.00217 0.00152 -0.00309
Na2 -0.00007 0.00011 0.00092
Na3 0.00096 -0.00089 -0.00085
Na4 -0.00177 0.00108 0.00423
Na5 0.00429 0.00017 0.00195
Na6 0.00173 -0.00356 0.00518
Na7 -0.00035 -0.00284 -0.00154
Na8 0.00388 0.00241 0.00324
Na9 -0.00083 -0.00096 -0.00321
Na10 0.00161 0.00159 -0.01384
Na11 0.00157 0.00046 -0.00767
Na12 -0.00628 0.00220 0.00341
Na13 0.00184 0.00413 -0.00453
Cl1 0.03652 0.01388 0.03261
Cl2 0.00852 0.01103 -0.00648
Cl3 0.00530 -0.00779 -0.00565
Cl4 -0.03128 -0.02958 0.06604
Cl5 -0.00197 -0.00316 -0.00155
Cl6 -0.00629 -0.00688 -0.00708
Cl7 0.00087 0.02302 0.02047
Cl8 0.00101 0.00015 0.00192
Cl9 -0.00596 -0.00384 -0.02146
Cl10 -0.00293 -0.00849 0.02156
Cl11 -0.00183 -0.00496 -0.00176
Cl12 0.00221 -0.01856 0.02298
Cl13 -0.01155 0.00839 -0.01675
Cl14 -0.00477 -0.00404 0.00037
Cl15 -0.05071 -0.00859 -0.07229
Cl16 -0.00164 -0.00109 -0.00591
Cl17 -0.00170 -0.00911 -0.00057
Cl18 0.00114 -0.00074 -0.00114
Cl19 0.02356 -0.01486 0.02717
Cl20 0.03513 0.03079 -0.02969
Cl21 -0.01925 0.01759 0.01331
Cl22 0.00358 0.01718 -0.04995
Cl23 -0.01212 -0.00369 -0.00526
Cl24 -0.00307 -0.00451 -0.00280
Cu1 0.01168 0.01293 -0.01387
Cu2 -0.02346 -0.01068 -0.00212
Cu3 0.01013 -0.01408 0.00150
Cu4 0.01900 0.00327 0.02006
Ag1 -0.00046 0.00042 -0.00461
Ag2 -0.00353 -0.00541 -0.00004

strain yz +2%
b1 3×3×3 -0.02562764 216.01226408 215.98663644
b2 3×3×3 0.49625278 197.48707023 197.98332301
b3 3×3×3 0.35172795 197.57953908 197.93126703
stress -0.0197 -0.0190 -0.0235 0.3748 0.1021 -0.0675
Li1 -0.02169 -0.01465 0.00123
Li2 0.00427 0.00001 0.00619
Li3 0.00236 0.00060 -0.00799
Li4 -0.01569 0.00053 -0.00222
Li5 0.01489 0.00195 -0.01608
Na1 0.00026 0.00633 -0.00040
Na2 -0.00754 -0.00615 0.00135
Na3 -0.00388 0.00568 0.00234
Na4 0.00925 0.00251 -0.00516
Na5 0.00275 0.00865 -0.00348
Na6 0.00211 -0.00503 0.00506
Na7 0.00703 -0.00931 0.00503
Na8 0.00301 -0.00248 -0.00760
Na9 0.00442 0.00739 0.00483
Na10 -0.00477 0.00177 -0.00353
Na11 -0.00454 0.00120 0.00065
Na12 -0.00124 -0.01061 -0.00533
Na13 -0.00564 0.00022 -0.00844
Cl1 -0.04065 -0.02575 -0.04923
Cl2 -0.00444 -0.00054 0.00130
Cl3 -0.01052 0.00735 -0.00546
Cl4 -0.04986 -0.04348 0.04913
Cl5 -0.01404 0.03441 0.01826
Cl6 -0.02646 -0.02512 0.01617
Cl7 -0.02203 0.01603 -0.02835
Cl8 -0.00362 0.00040 -0.00090
Cl9 0.00560 -0.00828 0.00335
Cl10 0.00433 0.01438 0.00441
Cl11 0.01963 -0.01956 0.00179
Cl12 0.00578 0.01183 0.00349
Cl13 -0.00334 -0.01097 -0.00068
Cl14 0.00346 0.01033 0.00901
Cl15 -0.00400 -0.00168 0.00102
Cl16 0.00082 0.00327 0.00398
Cl17 0.00265 0.02044 0.03141
Cl18 0.00320 -0.00694 -0.00328
Cl19 0.02214 -0.00723 0.02154
Cl20 0.04714 0.03921 -0.04561
Cl21 0.03959 -0.04526 -0.03313
Cl22 0.01690 0.00745 -0.01242
Cl23 0.01211 -0.00281 0.01119
Cl24 0.00368 -0.00718 -0.00270
Cu1 0.00400 -0.00575 -0.01442
Cu2 0.00148 0.00318 -0.00853
Cu3 -0.04515 0.03812 0.01177
Cu4 0.04134 0.01746 0.03281
Ag1 0.02292 -0.00248 0.01446
Ag2 -0.01803 0.00056 0.00317

strain yz -2%
b1 3×3×3 -0.02634815 216.01226408 215.98591594
b2 3×3×3 0.49711416 197.48707023 197.98418438
b3 3×3×3 0.35191485 197.57953908 197.93145393
stress -0.0055 -0.0143 -0.0049 -0.3805 -0.0947 0.0572
Li1 0.02052 0.01398 0.00123
Li2 -0.00556 -0.00017 -0.00693
Li3 -0.00165 -0.00035 0.00675
Li4 0.01655 0.00105 0.00240
Li5 -0.01506 0.00123 0.01505
Na1 0.00022 -0.00629 -0.00038
Na2 0.00828 0.00401 -0.00114
Na3 0.00406 -0.00517 -0.00164
Na4 -0.00830 -0.00118 0.00360
Na5 -0.00250 -0.00887 0.00290
Na6 -0.00252 0.00360 -0.00389
Na7 -0.00670 0.01064 -0.00588
Na8 -0.00347 0.00338 0.00639
Na9 -0.00326 -0.00646 -0.00426
Na10 0.00567 -0.00215 0.00254
Na11 0.00487 -0.00158 -0.00134
Na12 0.00042 0.01203 0.00564
Na13 0.00623 0.00099 0.00811
Cl1 0.04542 0.02916 0.05313
Cl2 0.00417 -0.00039 0.00030
Cl3 0.00932 -0.00767 0.00650
Cl4 0.04337 0.03836 -0.04138
Cl5 0.01119 -0.03505 -0.01874
Cl6 0.02464 0.02224 -0.01528
Cl7 0.02408 -0.01666 0.02992
Cl8 0.00285 -0.00072 0.00214
Cl9 -0.00296 0.00427 -0.00088
Cl10 -0.00423 -0.01176 -0.00400
Cl11 -0.01918 0.01996 -0.00387
Cl12 -0.00538 -0.00963 -0.00377
Cl13 0.00274 0.01001 0.00067
Cl14 -0.00282 -0.01005 -0.01038
Cl15 0.00244 -0.00150 -0.00239
Cl16 -0.00093 -0.00436 -0.00456
Cl17 -0.00242 -0.02163 -0.03131
Cl18 -0.00523 0.00523 0.00422
Cl19 -0.02401 0.00675 -0.01959
Cl20 -0.04116 -0.03335 0.04055
Cl21 -0.04423 0.05016 0.03591
Cl22 -0.01711 -0.00618 0.01408
Cl23 -0.01116 0.00272 -0.01173
Cl24 -0.00176 0.00797 0.00186
Cu1 -0.00303 0.00780 0.01424
Cu2 -0.00059 -0.00361 0.00385
Cu3 0.04608 -0.04427 -0.01415
Cu4 -0.04119 -0.02069 -0.03391
Ag1 -0.02447 0.00473 -0.01597
Ag2 0.01779 -0.00050 -0.00463

strain xz +2%
b1 3×3×3 -0.02545098 216.01226408 215.98681311
b2 3×3×3 0.49632905 197.48707023 197.98339928
b3 3×3×3 0.35307746 197.57953908 197.93261653
stress -0.0232 -0.0654 0.0238 0.0996 0.4556 -0.0080
Li1 -0.02009 -0.01450 -0.00734
Li2 -0.00094 -0.00507 0.00090
Li3 -0.00076 0.00211 -0.01272
Li4 -0.01470 -0.01139 -0.00585
Li5 0.00208 0.01375 -0.01932
Na1 0.00016 0.00407 0.00236
Na2 -0.00587 -0.00963 0.00423
Na3 0.00296 -0.00142 -0.00125
Na4 -0.00046 0.01042 0.00073
Na5 0.00831 0.00044 -0.00219
Na6 -0.00114 -0.00004 -0.00025
Na7 0.00339 0.00550 -0.00320
Na8 -0.00297 0.00509 -0.01397
Na9 0.00706 -0.00350 0.00553
Na10 -0.00244 -0.00621 -0.00058
Na11 0.00161 -0.00569 0.00193
Na12 0.00075 0.00052 0.00490
Na13 -0.00372 -0.00041 -0.00680
Cl1 -0.03594 -0.02290 -0.04843
Cl2 -0.01782 0.00036 0.00927
Cl3 -0.01529 0.01007 0.00776
Cl4 -0.05903 -0.04993 0.05450
Cl5 -0.02416 0.00612 0.00017
Cl6 0.00388 -0.01195 0.00905
Cl7 -0.02386 0.00296 -0.01042
Cl8 -0.00363 0.00284 -0.00437
Cl9 0.01177 0.00392 0.01372
Cl10 0.02375 0.00512 -0.00967
Cl11 -0.00965 0.01866 -0.00006
Cl12 0.01773 0.01832 -0.01387
Cl13 -0.00208 -0.00586 0.00668
Cl14 0.00650 0.00508 0.00757
Cl15 0.06170 -0.00048 0.06712
Cl16 0.00222 0.00293 0.00250
Cl17 0.02495 0.00022 0.02118
Cl18 -0.00365 -0.00422 0.00028
Cl19 -0.03053 0.00797 -0.00760
Cl20 0.04679 0.04668 -0.05505
Cl21 -0.01169 0.04180 0.00826
Cl22 0.03400 0.00947 -0.01852
Cl23 0.02034 0.00321 0.01785
Cl24 -0.00387 -0.00100 -0.00467
Cu1 0.00085 -0.00226 -0.01689
Cu2 0.01540 -0.02006 0.02360
Cu3 0.01130 -0.05374 -0.00609
Cu4 -0.00055 -0.00392 -0.01073
Ag1 -0.01281 0.01191 0.00805
Ag2 0.00019 -0.00538 0.00172

strain xz -2%
b1 3×3×3 -0.02654153 216.01226408 215.98572255
b2 3×3×3 0.49708186 197.48707023 197.98415209
b3 3×3×3 0.35061981 197.57953908 197.93015888
stress -0.0361 0.0390 -0.0773 -0.0976 -0.4617 -0.0048
Li1 0.02002 0.01442 0.01123
Li2 -0.00046 0.00492 -0.00145
Li3 0.00217 -0.00118 0.01269
Li4 0.01578 0.01368 0.00686
Li5 -0.00124 -0.01044 0.01945
Na1 -0.00101 -0.00447 -0.00277
Na2 0.00739 0.00818 -0.00397
Na3 -0.00247 0.00196 0.00159
Na4 -0.00006 -0.01088 -0.00107
Na5 -0.00820 -0.00038 0.00144
Na6 0.00236 -0.00081 0.00122
Na7 -0.00181 -0.00302 0.00068
Na8 0.00262 -0.00388 0.01325
Na9 -0.00640 0.00398 -0.00386
Na10 0.00343 0.00632 -0.00124
Na11 -0.00152 0.00534 -0.00283
Na12 -0.00257 0.00118 -0.00615
Na13 0.00373 0.00115 0.00641
Cl1 0.04169 0.02688 0.05434
Cl2 0.01689 0.00012 -0.00810
Cl3 0.01441 -0.01077 -0.00901
Cl4 0.05233 0.04384 -0.04376
Cl5 0.02074 -0.00498 0.00176
Cl6 -0.00471 0.01082 -0.00766
Cl7 0.02472 -0.00320 0.01299
Cl8 0.00323 -0.00269 0.00463
Cl9 -0.01031 -0.00675 -0.01262
Cl10 -0.02329 -0.00443 0.00905
Cl11 0.00930 -0.02158 -0.00133
Cl12 -0.01678 -0.01746 0.01358
Cl13 -0.00195 0.00490 -0.00886
Cl14 -0.00675 -0.00588 -0.01008
Cl15 -0.07030 -0.00450 -0.08016
Cl16 -0.00295 -0.00421 -0.00425
Cl17 -0.02578 -0.00050 -0.02158
Cl18 0.00175 0.00250 0.00167
Cl19 0.03608 -0.01034 0.01239
Cl20 -0.04057 -0.03983 0.04975
Cl21 0.00873 -0.03754 -0.00647
Cl22 -0.03231 -0.00762 0.01542
Cl23 -0.02058 -0.00438 -0.01998
Cl24 0.00600 0.00175 0.00558
Cu1 0.00046 0.00289 0.01528
Cu2 -0.02280 0.02130 -0.02705
Cu3 -0.01126 0.04993 0.00544
Cu4 0.00715 0.00097 0.01684
Ag1 0.01574 -0.01008 -0.00642
Ag2 -0.00061 0.00476 -0.00292

strain xy +2%
b1 3×3×3 -0.02613694 216.01226408 215.98612714
b2 3×3×3 0.49546884 197.48707023 197.98253907
b3 3×3×3 0.35279628 197.57953908 197.93233535
stress -0.0189 -0.1144 0.0919 -0.0614 0.0023 0.4508
Li1 0.00021 0.01289 -0.01840
Li2 0.00637 -0.00016 -0.00470
Li3 -0.00944 0.00323 0.00201
Li4 -0.01073 -0.00228 -0.01993
Li5 -0.01891 0.00996 0.00581
Na1 0.00141 -0.00708 0.00338
Na2 -0.00046 0.00225 -0.00913
Na3 0.00341 -0.00583 0.00445
Na4 -0.00375 -0.00225 0.00704
Na5 0.00602 -0.00553 -0.00068
Na6 0.00030 0.00461 0.00075
Na7 -0.00342 0.00824 0.00784
Na8 -0.00265 -0.00081 0.00190
Na9 0.00197 0.00130 0.00248
Na10 0.00443 -0.00310 -0.00446
Na11 -0.00189 0.01150 -0.00300
Na12 0.00629 -0.00573 0.00250
Na13 -0.00052 0.00082 -0.00345
Cl1 -0.04934 -0.03172 -0.03369
Cl2 -0.00168 -0.01708 0.00834
Cl3 0.01323 -0.01151 0.00015
Cl4 0.02969 0.03594 -0.03727
Cl5 0.02273 -0.01688 -0.00525
Cl6 0.03110 0.01795 -0.01866
Cl7 -0.02053 -0.00155 -0.01695
Cl8 0.00278 -0.00325 -0.00099
Cl9 0.00196 0.00782 0.01255
Cl10 0.01220 0.01547 -0.00467
Cl11 0.06305 -0.07058 0.01028
Cl12 0.01076 0.02395 -0.01342
Cl13 0.01592 -0.02470 0.00453
Cl14 0.00829 -0.00634 0.00089
Cl15 -0.00417 -0.00600 -0.01025
Cl16 0.00374 -0.00412 -0.00082
Cl17 -0.00849 0.01222 -0.01124
Cl18 -0.01631 0.00298 0.00180
Cl19 -0.02172 0.00493 0.00181
Cl20 -0.05628 -0.04472 0.04525
Cl21 -0.05002 0.05327 0.02929
Cl22 0.01085 -0.01915 -0.00033
Cl23 -0.00859 -0.01173 -0.00682
Cl24 -0.01075 0.01440 -0.00427
Cu1 0.00891 0.01885 -0.00563
Cu2 0.00894 -0.01510 0.02618
Cu3 -0.00586 0.01030 -0.00105
Cu4 0.02001 0.01399 0.04540
Ag1 -0.00586 0.02385 0.02082
Ag2 0.01680 0.00645 -0.01042

strain xy -2%
b1 3×3×3 -0.02586384 216.01226408 215.98640024
b2 3×3×3 0.49795905 197.48707023 197.98502928
b3 3×3×3 0.35089165 197.57953908 197.93043073
stress -0.0382 0.0633 -0.1201 0.0635 0.0055 -0.4413
Li1 -0.00193 -0.01249 0.02044
Li2 -0.00703 -0.00020 0.00372
Li3 0.00907 -0.00209 -0.00307
Li4 0.00923 0.00432 0.01871
Li5 0.01703 -0.00539 -0.00634
Na1 -0.00101 0.00675 -0.00387
Na2 0.00262 -0.00431 0.00823
Na3 -0.00337 0.00662 -0.00473
Na4 0.00331 0.00377 -0.00814
Na5 -0.00523 0.00532 -0.00064
Na6 -0.00041 -0.00595 0.00013
Na7 0.00357 -0.00681 -0.00826
Na8 0.00177 0.00090 -0.00268
Na9 -0.00130 -0.00012 -0.00150
Na10 -0.00409 0.00154 0.00468
Na11 0.00212 -0.01084 0.00249
Na12 -0.00569 0.00629 -0.00176
Na13 -0.00026 -0.00005 0.00367
Cl1 0.05164 0.03500 0.03676
Cl2 0.00263 0.01569 -0.00924
Cl3 -0.01327 0.00926 -0.00035
Cl4 -0.03384 -0.03914 0.04304
Cl5 -0.02357 0.01593 0.00577
Cl6 -0.03476 -0.02300 0.02094
Cl7 0.01636 0.00229 0.01639
Cl8 -0.00357 0.00276 0.00176
Cl9 0.00206 -0.01005 -0.00984
Cl10 -0.01237 -0.01422 0.00711
Cl11 -0.05631 0.05967 -0.01203
Cl12 -0.01210 -0.02118 0.01408
Cl13 -0.01494 0.02315 -0.00565
Cl14 -0.00708 0.00556 -0.00271
Cl15 0.00358 0.00235 0.00532
Cl16 -0.00327 0.00239 0.00010
Cl17 0.00995 -0.01031 0.01400
Cl18 0.01502 -0.00349 -0.00019
Cl19 0.02141 -0.00518 0.00072
Cl20 0.06272 0.05156 -0.05178
Cl21 0.04232 -0.04532 -0.02517
Cl22 -0.01092 0.01982 0.00220
Cl23 0.00975 0.00983 0.00722
Cl24 0.01026 -0.01256 0.00427
Cu1 -0.01000 -0.02047 0.00667
Cu2 -0.00224 0.01632 -0.03024
Cu3 0.00228 -0.01082 -0.00366
Cu4 -0.01921 -0.01506 -0.04576
Ag1 0.00559 -0.02075 -0.02012
Ag2 -0.01653 -0.00728 0.00929
```

A change of one cycle is a polarisation of one electron's charge times that vector over the volume. For the strain xz the phases change by 0.00109, -0.00075, 0.00246 over 4%. Multiplying by the unstrained vectors, dividing by 970.24 Å³ and by the strain, and taking 1 e/Å² as 16.022 C/m² gives 0.004, -0.002, 0.010 C/m² along x, y and z. Here and below a 3×6 matrix has the polarisation along x, y and z as rows and the strains xx, yy, zz, yz, xz and xy as columns. With the atoms held, and averaged over the symmetry, the piezoelectric tensor e in C/m² is:

```
 0.005  -0.005   0.003   0.003   0.004  -0.001
 0.004   0.004  -0.001  -0.004  -0.002  -0.009
 0.009  -0.005   0.003  -0.001   0.010   0.008
```

Real atoms don't stay put. The strain's forces on them, Λ, shift them by Φ⁻¹Λ, where Φ is the force constants, and the Born charges turn those shifts into a polarisation. The shifts, in Å for a strain of 1, are the following for one atom of each site, along x, y and z:

| Site | xx | yy | zz | yz | xz | xy |
| --- | --- | --- | --- | --- | --- | --- |
| Li1 | 0.15 0.38 -0.09 | 0.20 0.94 0.39 | -0.21 0.02 -1.57 | -0.22 -0.70 0.34 | -0.78 -0.62 -0.41 | -0.02 0.00 -1.35 |
| Li2 | 0.40 0.40 -0.03 | 0.37 0.63 0.63 | 0.23 -0.07 0.38 | 0.22 0.01 0.35 | -0.25 -0.27 -0.13 | 0.24 -0.14 -0.20 |
| Li3 | 0.06 -0.33 -0.90 | -0.15 -0.47 1.11 | -0.42 0.43 -1.09 | -0.21 -0.07 -0.38 | -0.60 -0.07 -0.85 | -0.46 0.44 -0.34 |
| Li4 | 1.26 0.78 -2.28 | -0.69 -0.84 0.65 | 0.61 0.72 -3.11 | -0.67 -0.34 0.07 | -0.77 -0.57 -0.09 | 0.03 0.72 -1.73 |
| Li5 | -0.25 -0.33 0.34 | 0.44 -1.74 0.14 | -0.28 0.09 0.85 | 0.11 0.35 -0.38 | -0.15 1.04 -0.21 | -0.59 0.53 0.45 |
| Na1 | 0.10 0.09 0.09 | -0.18 0.24 -0.08 | 0.10 -0.03 0.19 | -0.07 0.24 -0.15 | 0.08 -0.03 -0.10 | 0.00 -0.21 0.13 |
| Na2 | -0.66 -0.24 -0.18 | -0.03 -0.09 0.03 | 0.11 -0.54 0.03 | -0.27 0.16 0.03 | -0.22 -0.32 -0.09 | 0.04 -0.52 -0.20 |
| Na3 | 0.05 -0.19 0.23 | 0.02 0.63 0.58 | -0.01 0.06 0.11 | -0.05 0.26 0.33 | 0.23 -0.22 0.04 | 0.03 -0.17 -0.04 |
| Na4 | 0.64 -0.25 0.01 | -0.05 0.22 -0.05 | -0.17 -0.18 -0.10 | 0.17 0.10 -0.08 | -0.28 0.28 0.26 | -0.35 -0.07 0.19 |
| Na5 | 0.07 0.34 0.25 | -0.16 -0.48 0.34 | -0.15 -0.17 -0.05 | -0.15 0.43 -0.26 | 0.31 0.07 -0.06 | 0.33 -0.04 -0.02 |
| Na6 | -0.08 0.35 0.08 | -0.25 0.10 0.21 | 0.01 0.18 0.25 | -0.05 0.03 0.13 | -0.20 0.08 0.15 | 0.21 0.03 0.14 |
| Na7 | 0.05 -0.31 0.12 | 0.15 0.54 -0.13 | 0.34 0.03 0.07 | 0.09 -0.20 0.38 | -0.13 0.26 0.07 | 0.05 0.14 0.11 |
| Na8 | 0.22 -0.02 -0.02 | -0.10 0.19 -0.11 | -0.64 -0.38 -0.55 | -0.20 0.15 -0.09 | -0.06 0.01 -0.25 | 0.16 -0.08 0.04 |
| Na9 | 0.06 -0.13 -0.03 | 0.15 -0.07 0.20 | 0.20 0.23 0.56 | 0.06 0.50 0.39 | 0.13 0.12 0.24 | 0.21 0.12 0.30 |
| Na10 | -0.05 0.04 -0.18 | -0.26 0.20 -0.11 | -0.24 0.11 0.78 | 0.01 0.08 0.23 | -0.04 -0.15 0.15 | -0.01 0.16 -0.42 |
| Na11 | -0.32 0.16 -0.08 | 0.52 -0.49 -0.29 | 0.15 0.48 0.62 | 0.11 0.34 0.18 | 0.28 -0.04 0.10 | -0.11 0.21 0.11 |
| Na12 | -0.15 -0.08 -0.08 | -0.24 -0.57 -0.68 | 0.30 -0.23 -0.15 | -0.04 -0.64 -0.50 | 0.05 0.09 0.16 | 0.04 -0.06 0.08 |
| Na13 | 0.08 -0.08 0.19 | 0.17 -0.05 -0.16 | -0.17 0.08 -0.21 | 0.09 -0.11 -0.16 | 0.11 -0.02 -0.06 | -0.38 -0.06 -0.12 |
| Cl1 | -0.37 -0.19 -0.44 | -0.24 -1.02 -0.86 | -0.28 -0.04 -0.62 | 0.04 -0.17 -0.68 | -0.09 0.34 -0.17 | -0.86 -0.18 -0.07 |
| Cl2 | 0.16 0.04 -0.50 | -0.53 0.14 0.36 | 0.17 -0.47 0.07 | -0.11 0.02 0.17 | -0.42 -0.09 0.25 | 0.08 -0.54 0.15 |
| Cl3 | -0.45 0.40 -0.08 | -0.56 0.01 -0.41 | 0.33 -0.26 0.76 | 0.01 0.12 -0.13 | 0.35 -0.27 0.49 | 0.37 -0.62 0.29 |
| Cl4 | 0.55 0.16 -0.68 | 0.65 0.52 -0.34 | -0.07 0.06 -1.69 | -0.25 -0.16 -0.09 | -0.51 0.01 -0.17 | 0.11 0.35 -0.27 |
| Cl5 | -0.79 0.39 -0.43 | 0.17 0.43 0.49 | -0.45 0.59 0.24 | -0.16 0.79 0.35 | -0.45 0.35 -0.10 | 0.03 -0.22 -0.06 |
| Cl6 | 0.33 0.47 -0.18 | 0.64 1.09 -1.00 | -0.08 -0.13 0.30 | -0.40 -0.03 0.25 | 0.15 -0.27 0.23 | 0.63 0.19 -0.46 |
| Cl7 | -0.07 -0.72 -0.90 | -0.57 -0.46 -0.61 | -0.46 -0.93 -0.87 | -0.06 0.44 -0.03 | 0.26 -0.19 0.06 | 0.06 -0.06 -0.02 |
| Cl8 | -0.05 0.24 0.03 | 0.01 -0.13 0.15 | 0.13 -0.06 0.11 | -0.09 0.28 0.02 | 0.06 0.03 0.00 | 0.20 -0.19 0.04 |
| Cl9 | -0.20 0.37 0.38 | 0.35 -0.13 0.13 | 0.05 0.89 1.42 | -0.09 0.17 -0.02 | -0.01 0.44 0.33 | -0.13 0.50 0.18 |
| Cl10 | -0.07 0.42 -0.22 | -0.33 -0.92 -0.28 | -0.10 0.26 -1.00 | 0.00 0.46 0.03 | 0.56 0.21 -0.07 | 0.34 0.35 -0.17 |
| Cl11 | 0.00 0.86 0.47 | -1.36 1.57 0.35 | 0.79 0.44 0.90 | 0.64 -0.20 0.21 | 0.56 0.19 0.68 | 1.26 -0.47 0.59 |
| Cl12 | -0.13 0.66 0.39 | -0.04 -0.43 0.06 | -0.38 0.69 -0.46 | 0.09 0.21 -0.06 | 0.15 0.15 0.13 | -0.35 -0.09 0.15 |
| Cl13 | -0.14 0.32 0.88 | -0.29 1.61 1.12 | 0.02 0.29 0.13 | -0.03 -0.54 0.33 | -0.30 -0.10 -0.04 | 0.29 -0.34 -0.46 |
| Cl14 | 0.01 0.04 0.25 | -0.22 0.12 0.06 | 0.20 0.19 0.34 | 0.03 0.01 0.28 | -0.03 0.11 0.23 | 0.13 -0.04 0.05 |
| Cl15 | 0.29 0.54 0.88 | -0.49 0.78 0.02 | 1.11 0.63 1.39 | -0.08 0.05 -0.04 | 1.30 -0.12 0.78 | 0.33 -0.55 0.08 |
| Cl16 | -0.08 -0.03 0.19 | -0.09 0.26 0.10 | -0.01 0.17 0.51 | 0.04 0.26 0.35 | 0.04 0.00 0.18 | 0.08 -0.05 0.13 |
| Cl17 | 0.47 -0.34 0.67 | 0.21 0.49 0.51 | -0.11 0.12 0.35 | -0.14 0.27 0.65 | -0.04 -0.02 0.19 | -0.13 0.24 -0.46 |
| Cl18 | -0.95 -1.25 1.12 | 0.65 0.81 -1.04 | -0.98 -0.65 0.96 | 0.12 0.08 -0.31 | -0.15 -0.03 0.03 | -0.84 -0.44 0.60 |
| Cl19 | -0.21 -0.65 -0.53 | -0.17 0.31 -0.25 | 0.27 -0.39 -0.13 | 0.13 0.12 0.15 | -0.21 0.14 0.03 | 0.25 -0.22 0.37 |
| Cl20 | -0.81 -0.75 0.37 | -0.35 -0.75 0.28 | -0.78 -0.50 0.69 | 0.29 0.38 -0.30 | 0.32 0.41 -0.66 | -0.49 -0.30 0.12 |
| Cl21 | 0.45 -0.49 0.00 | 0.26 -0.57 -0.70 | 0.28 -0.72 -0.30 | 0.32 -0.57 -0.44 | 0.03 0.57 -0.14 | -0.50 0.29 0.09 |
| Cl22 | -0.33 -0.44 0.50 | -0.01 0.45 -0.33 | 0.01 -1.12 1.82 | 0.14 0.32 -0.01 | 0.86 0.22 -0.26 | 0.30 -0.77 0.23 |
| Cl23 | 0.46 -0.10 0.91 | -0.74 0.32 -0.70 | 0.86 -0.30 0.57 | 0.34 -0.26 0.26 | 0.63 -0.02 0.79 | 0.53 -0.45 0.62 |
| Cl24 | 0.15 -0.11 0.39 | 0.67 -0.06 0.39 | -0.22 0.37 -0.11 | 0.00 -0.25 -0.09 | -0.10 -0.12 -0.24 | -0.40 0.29 -0.06 |
| Cu1 | 0.23 -0.86 -0.43 | 1.68 -1.47 0.11 | -0.36 -0.96 -0.85 | 0.02 -0.78 -0.98 | -0.69 -0.44 -1.55 | -0.69 0.80 0.02 |
| Cu2 | -0.01 -0.06 0.17 | -0.41 0.87 -0.13 | 0.23 -0.10 0.78 | -0.05 -0.19 -0.20 | 0.54 -0.81 -0.25 | 0.45 0.00 0.66 |
| Cu3 | 0.35 0.35 -0.43 | 0.08 0.44 0.42 | 0.15 -0.05 -1.23 | -0.13 -0.41 -0.38 | -0.52 -0.62 -0.24 | 0.06 -0.29 0.26 |
| Cu4 | -0.10 -0.07 0.35 | -0.54 -0.51 -0.07 | 0.10 0.48 0.15 | 0.42 -0.16 -0.27 | 0.56 -0.11 0.45 | -0.73 0.43 0.55 |
| Ag1 | 0.14 -0.21 -0.78 | 1.32 -2.53 -0.28 | -0.09 0.28 -0.56 | 0.63 -0.59 0.16 | -0.92 0.81 0.18 | -0.55 1.24 0.29 |
| Ag2 | -0.44 0.40 0.17 | 0.36 -0.12 -0.20 | -0.07 0.40 -0.67 | -0.61 -0.26 0.41 | 0.31 -0.42 -0.06 | 0.77 0.13 -0.57 |

They add this to e, in C/m²:

```
 0.067   0.093  -0.011  -0.033  -0.115  -0.048
 0.001  -0.165   0.032  -0.065  -0.067   0.126
-0.136   0.094  -0.199  -0.033  -0.095  -0.067
```

So the whole tensor is:

```
 0.071   0.088  -0.008  -0.030  -0.111  -0.049
 0.005  -0.161   0.031  -0.069  -0.069   0.117
-0.127   0.089  -0.196  -0.033  -0.084  -0.059
```

Its largest entry has a size of 0.20 ± 0.02 C/m². Worked out again, it changes by 0.001 with every frequency raised by 0.32%, as the tests moved the first frozen mode, with its noise added in quadrature; by 0.018 with the Born charges raised by the program's estimate of their error. In quadrature those give 0.018. With the field's response in HSE06 instead it is 0.20 C/m², which the error bar leaves out.

The same shifts lower the elastic constants by ΛᵀΦ⁻¹Λ/V, from a mean of 58.5 GPa for C₁₁, C₂₂ and C₃₃ with the atoms held to 48.3. At zero field, in GPa, they are:

```
49.4  22.2  21.9  -0.1   0.2  -0.5
22.2  48.7  20.4   0.1  -0.9  -2.9
21.9  20.4  46.7  -0.5   1.2   2.3
-0.1   0.1  -0.5  15.6   3.4  -2.1
 0.2  -0.9   1.2   3.4  18.3  -0.5
-0.5  -2.9   2.3  -2.1  -0.5  17.4
```

The response to a stress is d = e C⁻¹, in pC/N:

```
 1.31   1.42  -1.13  -1.05  -5.80  -2.69
 1.37  -4.40   1.73  -2.83  -3.44   5.36
-2.57   4.87  -4.92  -1.83  -3.74  -2.30
```

Over all directions, the largest longitudinal coefficient, the charge on two faces for a force across them, is 6.9 ± 0.7 pC/N, along (-0.50, -0.12, -0.86). Worked out again, it changes by 0.07 with every frequency raised by 0.32%, as the tests moved the first frozen mode, with its noise added in quadrature; by 0.66 with the Born charges raised by the program's estimate of their error. In quadrature those give 0.67. With the field's response in HSE06 instead it is 6.9 pC/N, which the error bar leaves out. The strained cells' mesh, cutoff and step weren't tested, and aren't in these error bars. In Kelvin's form, which doubles the shear constants, the lowest eigenvalue of the elastic constants is 24.1 GPa.

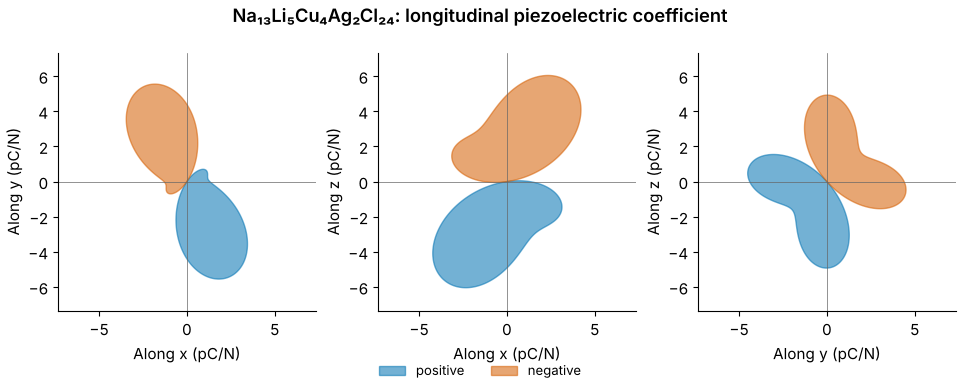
The longitudinal piezoelectric coefficient of polymorph F3 of Na13Li5Cu4Ag2Cl24 in the three Cartesian planes. The distance from the centre is its size along that direction, and the colour its sign. A plane that looks empty has almost none.

## Polarisation

The point group 1 is polar. A polarisation has a meaning only against a non-polar reference, and no centrosymmetric arrangement was found in this cell, so none is given.

## Second harmonics

Third-order perturbation theory in r²SCAN gives the electrons' static second-order susceptibility, half of which is the second-harmonic tensor. In pm/V, with the harmonic's polarisation as rows and the pump's pairs xx, yy, zz, yz, xz and xy as columns, it returned the susceptibility:

```
 0.5674  -0.7767   1.1432   0.2979   1.4026   1.1557
 1.1557   1.9151   0.2764  -0.5178   0.2979  -0.7767
 1.4026  -0.5178   2.6354   0.2764   1.1432   0.2979
```

Halved and averaged over the symmetry, that is:

```
 0.284  -0.388   0.572   0.149   0.701   0.578
 0.578   0.958   0.138  -0.259   0.149  -0.388
 0.701  -0.259   1.318   0.138   0.572   0.149
```

The largest static second-harmonic coefficient is d₃₃ = 1.3 ± 0.4 pm/V, and the root mean square for a powder is 1.10. That error bar is the program's own bound. These are the limits at long wavelength. The indices' dispersion, which decides whether the phases can be matched, isn't included.

The error bars are numerical, and rounded up. They leave out the functional's own error, which is usually the larger, and all effects of temperature.

```
Our DFT code, r²SCAN+rVV10, the stress and forces of a strained cell: 48 atoms (P1 at rest), 3×3×3 k-points, 500 eV, 18 s (median of 12 runs) on one NVIDIA GB200 GPU
```

## Limits

All values are at 0 K, for a single domain.
